# Powder patterns and thermal motion: Y3Ga5B8O24, polymorph F1

DFT here is VASP in r²SCAN+rVV10.

The nominal charges in Y3Ga5B8O24 are Y +3, Ga +3, B +3 and O -2.

The phonons here are calculated in the learned interatomic potential that was used for the structure search.

A powder pattern is how a laboratory would recognise the phase. The lines' places follow from the cell by Bragg's law, λ = 2d sin θ, and their strengths from the structure factor F = Σ f·exp(−2π² g·U·g)·exp(2πi g·r), summed over the atoms. Here g is the reciprocal vector of length 1/d, r an atom's place, U its tensor of mean square displacements, and f its scattering strength. For X-rays f starts at the atomic number and falls with sin θ/λ, and for neutrons it's a fixed length, which doesn't grow with the atomic number. Both come from standard tables for neutral, natural atoms. The wavelength is set to λ = 1.5406 Å (copper Kα₁) throughout.

Polymorph F1's values are those of ordering F1-1 (P-1, 40 atoms) alone. It stands for 100% of the weight at 300 K, which is its own and that of any other orderings that weren't calculated and are assigned to it. It is periodic, so disorder among the sites isn't included.

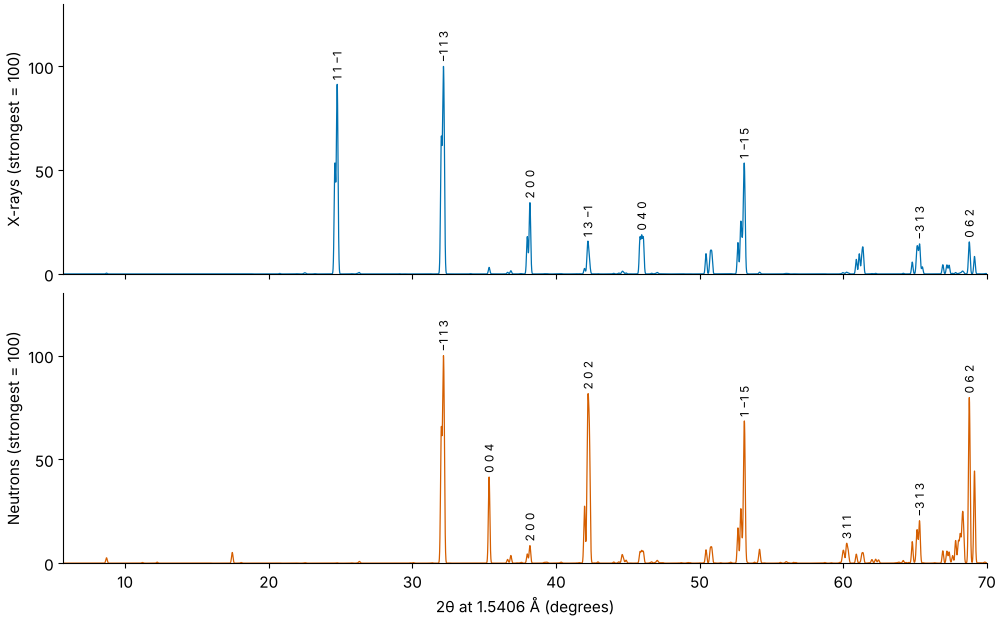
The calculated powder pattern of F1, for X-rays (top) and neutrons (bottom). Lines are given a full width of 0.12°, and some strong peaks are labelled, in the conventional cell of F1, by the reflection that adds the most at their top.

## Polymorph F1

DFT's static cell, in P-1, has a = 4.697, b = 8.163 and c = 10.486 Å, with α = 74.6°, β = 89.8° and γ = 89.7°. The thermal strain comes from the learned potential's phonons in twelve strained cells. To first order it is the elastic compliance times Σ E·γ/V, where E is a mode's energy with its zero-point part, γ its Grüneisen tensor and V the volume. At 300 K that gives 0.25%, 0.27% and 0.41% along a, b and c. The cell then has a = 4.709, b = 8.185 and c = 10.529 Å, with α = 74.6°, β = 89.8° and γ = 89.7°, which is 0.9% larger in volume. The fractional coordinates are left as DFT's.

### Thermal motion

An atom of mass m has U = Σ E·e·e*/(m·ω²), averaged over the mesh's wave vectors and summed over the branches, where E is a mode's energy with its zero-point part and e the atom's part of its eigenvector. These come from the learned potential's harmonic phonons, on a mesh of 12×6×6. A finite mesh misses a little of the longest waves' motion. At 300 K the distinct sites have the following, in Å², with B = 8π²U for the mean.

| Element and Wyckoff letter | x | y | z | Least U | Middle | Greatest | Mean U | B |
| --- | --- | --- | --- | --- | --- | --- | --- | --- |
| B i | 0.9957 | 0.3822 | 0.3522 | 0.0040 | 0.0040 | 0.0056 | 0.0045 | 0.36 |
| B i | 0.9938 | 0.8703 | 0.8670 | 0.0037 | 0.0039 | 0.0053 | 0.0043 | 0.34 |
| B i | 0.5047 | 0.8821 | 0.3561 | 0.0040 | 0.0040 | 0.0055 | 0.0045 | 0.36 |
| B i | 0.5045 | 0.3827 | 0.8755 | 0.0036 | 0.0038 | 0.0053 | 0.0043 | 0.34 |
| O i | 0.1194 | 0.5305 | 0.3610 | 0.0037 | 0.0046 | 0.0090 | 0.0058 | 0.46 |
| O i | 0.1181 | 0.0234 | 0.8664 | 0.0037 | 0.0046 | 0.0087 | 0.0057 | 0.45 |
| O i | 0.7032 | 0.3706 | 0.3536 | 0.0037 | 0.0046 | 0.0087 | 0.0057 | 0.45 |
| O i | 0.7036 | 0.8652 | 0.8634 | 0.0036 | 0.0044 | 0.0078 | 0.0052 | 0.41 |
| O i | 0.1619 | 0.2425 | 0.3584 | 0.0038 | 0.0046 | 0.0090 | 0.0058 | 0.46 |
| O i | 0.6555 | 0.2431 | 0.8634 | 0.0036 | 0.0044 | 0.0077 | 0.0053 | 0.42 |
| O i | 0.8437 | 0.2754 | 0.1181 | 0.0034 | 0.0045 | 0.0071 | 0.0050 | 0.40 |
| O i | 0.3246 | 0.2570 | 0.6398 | 0.0038 | 0.0046 | 0.0092 | 0.0059 | 0.46 |
| O i | 0.6243 | 0.0344 | 0.3593 | 0.0038 | 0.0046 | 0.0093 | 0.0059 | 0.47 |
| O i | 0.6510 | 0.5266 | 0.8811 | 0.0034 | 0.0043 | 0.0066 | 0.0048 | 0.38 |
| O i | 0.2160 | 0.8593 | 0.3656 | 0.0038 | 0.0049 | 0.0096 | 0.0061 | 0.48 |
| O i | 0.2094 | 0.3724 | 0.8834 | 0.0035 | 0.0049 | 0.0071 | 0.0052 | 0.41 |
| Ga i | 0.4990 | 0.2571 | 0.2408 | 0.0032 | 0.0037 | 0.0044 | 0.0038 | 0.30 |
| Ga i | 0.9960 | 0.2502 | 0.7556 | 0.0033 | 0.0037 | 0.0053 | 0.0041 | 0.32 |
| Ga c | 0.0000 | 0.5000 | 0.0000 | 0.0039 | 0.0040 | 0.0044 | 0.0041 | 0.32 |
| Y d | 0.5000 | 0.0000 | 0.0000 | 0.0037 | 0.0050 | 0.0058 | 0.0048 | 0.38 |
| Y h | 0.5000 | 0.5000 | 0.5000 | 0.0038 | 0.0050 | 0.0063 | 0.0050 | 0.40 |
| Y b | 0.0000 | 0.0000 | 0.5000 | 0.0038 | 0.0050 | 0.0054 | 0.0047 | 0.37 |

| T (K) | Mean U of B | Mean U of O | Mean U of Ga | Mean U of Y |
| --- | --- | --- | --- | --- |
| 0 | 0.0025 | 0.0028 | 0.0013 | 0.0013 |
| 100 | 0.0028 | 0.0032 | 0.0018 | 0.0020 |
| 200 | 0.0035 | 0.0042 | 0.0028 | 0.0034 |
| 300 | 0.0044 | 0.0055 | 0.0040 | 0.0049 |
| 400 | 0.0054 | 0.0069 | 0.0052 | 0.0064 |
| 600 | 0.0075 | 0.0099 | 0.0076 | 0.0095 |
| 900 | 0.0107 | 0.0146 | 0.0114 | 0.0142 |

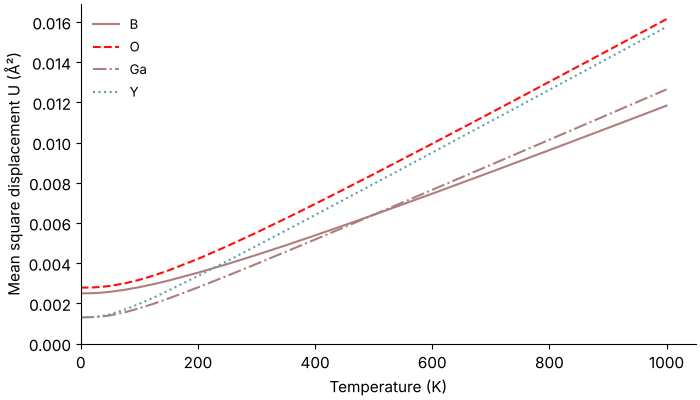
The harmonic mean square displacement along one direction in F1, averaged over directions and over each element's atoms. What remains at 0 K is zero-point motion.

### The strongest X-ray line, worked through

For 1 1 3, d = 2.7936 Å, so 2θ = 32.01° and sin θ/λ = 0.1790 per Å. Each element's sum is over its atoms in the calculated cell of 40, and holds their phases and thermal factors.

| Element | f (electrons) | Sum, real part | Imaginary part |
| --- | --- | --- | --- |
| B | 2.94 | −7.608 | 0.000 |
| O | 5.98 | −3.906 | 0.000 |
| Ga | 25.68 | −4.921 | 0.000 |
| Y | 31.56 | −2.967 | 0.000 |

Adding f times each sum gives |F| = 265.7 electrons. The line's strength is |F|² times the number of equivalent reflections, 2, times the Lorentz and polarisation factor (1 + cos²2θ)/(sin²θ·cos θ) = 23.5. Neutrons have the same form without the factor 1 + cos²2θ.

### Lines

From 2θ = 3.1° to 70°, 89 distinct reflections reach 1% of the strongest for X-rays or for neutrons. Reflections that overlap are listed apart.

| h k l | d (Å) | 2θ (°) | Equivalents | X-ray F (electrons) | X-ray strength (strongest = 100) | Neutron F (fm) | Neutron strength (strongest = 100) |
| --- | --- | --- | --- | --- | --- | --- | --- |
| 0 0 1 | 10.1498 | 8.71 | 2 | 5.5 | 0.6 | 7.0 | 4.2 |
| 0 0 2 | 5.0749 | 17.46 | 2 | 2.8 | 0.0 | 19.6 | 8.3 |
| 0 2 2 | 3.6151 | 24.61 | 2 | 183.3 | 83.4 | 3.2 | 0.1 |
| 1 1 −1 | 3.5952 | 24.74 | 2 | 182.5 | 81.6 | 3.8 | 0.2 |
| 1 −1 1 | 3.5884 | 24.79 | 2 | 182.6 | 81.4 | 3.7 | 0.2 |
| 1 1 3 | 2.7936 | 32.01 | 2 | 265.7 | 100.0 | 121.8 | 99.7 |
| −1 1 3 | 2.7832 | 32.14 | 2 | 264.8 | 98.6 | 121.6 | 98.6 |
| 0 2 −2 | 2.7776 | 32.20 | 2 | 265.6 | 98.7 | 122.7 | 100.0 |
| 0 0 4 | 2.5374 | 35.34 | 2 | 66.6 | 5.1 | 109.5 | 67.0 |
| 0 2 4 | 2.4511 | 36.63 | 2 | 34.1 | 1.2 | 23.5 | 2.9 |
| 1 −1 3 | 2.4367 | 36.86 | 2 | 33.7 | 1.2 | 23.2 | 2.8 |
| 1 1 −3 | 2.4364 | 36.86 | 2 | 35.3 | 1.3 | 24.8 | 3.2 |
| 1 3 1 | 2.3658 | 38.00 | 2 | 171.8 | 28.7 | 38.2 | 7.1 |
| −1 3 1 | 2.3556 | 38.17 | 2 | 170.6 | 28.1 | 37.3 | 6.8 |
| 2 0 0 | 2.3542 | 38.20 | 2 | 171.9 | 28.5 | 38.7 | 7.3 |
| 1 3 3 | 2.1500 | 41.99 | 2 | 73.6 | 4.2 | 104.0 | 44.3 |
| −1 3 3 | 2.1407 | 42.18 | 2 | 111.7 | 9.6 | 108.0 | 47.4 |
| 1 3 −1 | 2.1385 | 42.23 | 2 | 111.5 | 9.6 | 107.3 | 46.7 |
| 2 0 2 | 2.1372 | 42.25 | 2 | 111.2 | 9.5 | 107.3 | 46.7 |
| 2 0 −2 | 2.1340 | 42.32 | 2 | 74.1 | 4.2 | 105.1 | 44.7 |
| 1 −3 1 | 2.1326 | 42.35 | 2 | 72.9 | 4.1 | 104.3 | 43.9 |
| 0 0 5 | 2.0300 | 44.60 | 2 | 8.1 | 0.0 | 27.2 | 2.7 |
| 0 4 2 | 2.0299 | 44.60 | 2 | 34.7 | 0.8 | 25.2 | 2.3 |
| 2 2 0 | 2.0255 | 44.70 | 2 | 35.8 | 0.9 | 26.7 | 2.6 |
| 2 −2 0 | 2.0179 | 44.88 | 2 | 34.2 | 0.8 | 25.2 | 2.3 |
| 2 2 2 | 1.9776 | 45.85 | 2 | 204.6 | 26.8 | 49.0 | 8.4 |
| 0 4 0 | 1.9727 | 45.97 | 2 | 205.1 | 26.8 | 50.3 | 8.8 |
| −2 2 2 | 1.9680 | 46.09 | 2 | 204.7 | 26.5 | 49.7 | 8.6 |
| 2 0 −3 | 1.9306 | 47.03 | 2 | 31.5 | 0.6 | 18.5 | 1.1 |
| 0 4 4 | 1.8075 | 50.45 | 2 | 174.5 | 15.7 | 59.0 | 10.4 |
| 2 2 −2 | 1.7976 | 50.75 | 2 | 173.8 | 15.4 | 59.3 | 10.4 |
| 2 −2 2 | 1.7942 | 50.85 | 2 | 174.5 | 15.4 | 60.5 | 10.8 |
| 1 3 5 | 1.7364 | 52.67 | 2 | 227.5 | 24.2 | 99.2 | 27.4 |
| −1 3 5 | 1.7307 | 52.86 | 2 | 196.1 | 17.8 | 57.0 | 9.0 |
| 0 2 6 | 1.7302 | 52.87 | 2 | 206.8 | 19.8 | 107.3 | 31.9 |
| 2 0 4 | 1.7275 | 52.96 | 2 | 193.9 | 17.3 | 54.3 | 8.1 |
| 1 3 −3 | 1.7244 | 53.07 | 2 | 194.3 | 17.3 | 55.6 | 8.5 |
| 2 0 −4 | 1.7241 | 53.07 | 2 | 225.9 | 23.4 | 98.7 | 26.8 |
| 1 −1 5 | 1.7230 | 53.11 | 2 | 208.5 | 19.9 | 111.0 | 33.9 |
| 1 −3 3 | 1.7221 | 53.14 | 2 | 225.5 | 23.3 | 98.7 | 26.7 |
| 1 1 −5 | 1.7220 | 53.14 | 2 | 207.3 | 19.7 | 109.7 | 33.0 |
| 0 0 6 | 1.6916 | 54.18 | 2 | 53.2 | 1.2 | 59.5 | 9.4 |
| 2 4 2 | 1.5413 | 59.97 | 2 | 43.8 | 0.7 | 48.6 | 5.4 |
| 1 5 1 | 1.5396 | 60.04 | 2 | 22.5 | 0.2 | 53.5 | 6.5 |
| 3 1 1 | 1.5355 | 60.22 | 2 | 22.9 | 0.2 | 53.6 | 6.5 |
| −1 5 1 | 1.5351 | 60.24 | 2 | 44.0 | 0.7 | 49.1 | 5.4 |
| −2 4 2 | 1.5334 | 60.31 | 2 | 22.5 | 0.2 | 53.4 | 6.4 |
| −3 1 1 | 1.5321 | 60.37 | 2 | 42.9 | 0.6 | 47.8 | 5.1 |
| 1 5 3 | 1.5197 | 60.91 | 2 | 182.9 | 11.2 | 56.2 | 7.0 |
| 2 4 0 | 1.5152 | 61.11 | 2 | 154.2 | 7.9 | 12.2 | 0.3 |
| −1 5 3 | 1.5148 | 61.13 | 2 | 154.5 | 8.0 | 12.6 | 0.4 |
| 3 1 −1 | 1.5111 | 61.30 | 2 | 180.9 | 10.8 | 54.0 | 6.4 |
| 3 −1 1 | 1.5096 | 61.36 | 2 | 153.3 | 7.8 | 11.0 | 0.3 |
| 2 −4 0 | 1.5089 | 61.40 | 2 | 181.0 | 10.8 | 55.0 | 6.6 |
| 0 2 7 | 1.4958 | 61.99 | 2 | 25.7 | 0.2 | 26.5 | 1.5 |
| 0 4 6 | 1.4955 | 62.00 | 2 | 3.0 | 0.0 | 23.9 | 1.2 |
| 1 −1 6 | 1.4904 | 62.24 | 2 | 26.5 | 0.2 | 27.3 | 1.6 |
| 1 1 −6 | 1.4895 | 62.28 | 2 | 28.2 | 0.3 | 28.4 | 1.7 |
| 2 2 −4 | 1.4860 | 62.44 | 2 | 2.0 | 0.0 | 26.4 | 1.5 |
| 2 −2 4 | 1.4852 | 62.48 | 2 | 3.4 | 0.0 | 24.0 | 1.2 |
| 0 0 7 | 1.4500 | 64.18 | 2 | 41.5 | 0.5 | 31.1 | 2.0 |
| 2 4 4 | 1.4374 | 64.81 | 2 | 176.7 | 9.2 | 90.9 | 16.7 |
| 3 1 3 | 1.4314 | 65.11 | 2 | 164.6 | 7.9 | 72.1 | 10.5 |
| 1 5 −1 | 1.4309 | 65.14 | 2 | 163.1 | 7.7 | 70.8 | 10.1 |
| −2 4 4 | 1.4300 | 65.19 | 2 | 163.5 | 7.7 | 71.0 | 10.1 |
| 1 1 7 | 1.4292 | 65.23 | 2 | 139.2 | 5.6 | 2.7 | 0.0 |
| 1 −5 1 | 1.4277 | 65.30 | 2 | 173.8 | 8.7 | 89.3 | 16.0 |
| −3 1 3 | 1.4272 | 65.33 | 2 | 176.8 | 9.0 | 93.6 | 17.5 |
| −1 1 7 | 1.4269 | 65.35 | 2 | 139.0 | 5.6 | 2.7 | 0.0 |
| 0 2 −6 | 1.4237 | 65.51 | 2 | 137.7 | 5.4 | 1.5 | 0.0 |
| 2 2 6 | 1.3968 | 66.94 | 2 | 161.4 | 7.1 | 70.4 | 9.6 |
| −2 2 6 | 1.3916 | 67.22 | 2 | 159.9 | 6.9 | 69.3 | 9.2 |
| 0 4 −4 | 1.3888 | 67.37 | 2 | 157.6 | 6.7 | 67.0 | 8.6 |
| 1 5 5 | 1.3844 | 67.62 | 2 | 42.8 | 0.5 | 55.3 | 5.8 |
| 1 3 7 | 1.3806 | 67.83 | 2 | 64.0 | 1.1 | 91.6 | 16.0 |
| −1 5 5 | 1.3802 | 67.85 | 2 | 7.0 | 0.0 | 30.5 | 1.8 |
| −1 3 7 | 1.3773 | 68.01 | 2 | 41.2 | 0.5 | 90.3 | 15.4 |
| 2 4 −2 | 1.3765 | 68.06 | 2 | 6.5 | 0.0 | 30.5 | 1.8 |
| 2 0 6 | 1.3751 | 68.14 | 2 | 39.8 | 0.4 | 88.3 | 14.7 |
| 3 −1 3 | 1.3746 | 68.16 | 2 | 6.3 | 0.0 | 29.3 | 1.6 |
| 3 1 −3 | 1.3744 | 68.17 | 2 | 44.3 | 0.5 | 58.1 | 6.4 |
| 2 −4 2 | 1.3725 | 68.28 | 2 | 44.3 | 0.5 | 58.1 | 6.4 |
| 2 0 −6 | 1.3725 | 68.29 | 2 | 65.6 | 1.1 | 94.5 | 16.8 |
| 1 3 −5 | 1.3715 | 68.34 | 2 | 39.3 | 0.4 | 88.5 | 14.7 |
| 1 −3 5 | 1.3708 | 68.38 | 2 | 64.6 | 1.1 | 92.5 | 16.1 |
| 0 6 2 | 1.3642 | 68.76 | 2 | 230.1 | 13.7 | 194.9 | 70.9 |
| 3 3 1 | 1.3634 | 68.80 | 2 | 230.3 | 13.7 | 195.1 | 70.9 |
| 1 −2 6 | 1.3628 | 68.84 | 2 | 11.5 | 0.0 | 24.4 | 1.1 |
| −3 3 1 | 1.3575 | 69.14 | 2 | 230.1 | 13.6 | 196.8 | 71.7 |

## Limits

Texture, absorption, anomalous scattering and diffuse scattering are left out. Each ordering is periodic, so lines that come only from its order would be weaker, broader or absent in a disordered sample. Neutrons are strongly absorbed by natural B, and that absorption is left out. No separate long-range electric term is added to the phonons, so the splitting of longitudinal from transverse optical modes is missing at Γ and rough near it.
